# Inelastic neutron scattering: Sr2CdSi6Pb3O18, polymorph F3

The nominal charges in Sr2CdSi6Pb3O18 are Sr +2, Cd +2, Si +4, Pb +2 and O -2.

The phonons here are calculated in the learned interatomic potential that was used for the structure search.

A neutron that creates a phonon loses that phonon's energy, so the scattering at each momentum transfer Q maps the spectrum. For one mode of angular frequency ω and eigenvector e, the strength is |Σ b·exp(−Q·U·Q/2)·(Q·e)/√m|²·(n + 1)·ħ/(2ω). Σ runs over the primitive cell's N atoms, b is the natural element's coherent scattering length in pymatgen's table, U the atom's mean square displacement, m its mass and n the mode's occupation. The dynamical matrix is taken at Q with the atoms' positions in its phases, so e already holds the phase factor through which the atoms interfere. S(Q, E) is the sum of the strengths in an energy bin, averaged over the directions of Q, and divided by N and by the bin's width. Modes under 0.1 THz are left out.

Polymorph F3 is an ensemble of orderings, and the values are those of ordering F3-1 (P1, 60 atoms) alone. It stands for 97% of the weight at 300 K, which is its own and that of any other orderings that weren't calculated and are assigned to it. It is periodic, so disorder among the sites isn't included.

## Polymorph F3

The phonons are the learned potential's, from a supercell of 3180 atoms. In each of 40 shells of Q, 0.25 1/Å thick, 100 vectors were drawn at random. The table gives S(Q, E) in thousandths of fm² per meV and atom, averaged over ranges of Q in 1/Å. Empty rows are skipped. Below the optical modes the scattering comes from few of the vectors, and is the least sure. Warming fills the low modes, but its thermal factor also weakens every one-phonon line, so the warm spectrum can lie under the cold one at high energies.

| Energy (meV) | 20 K, Q 0 to 2 | 20 K, Q 2 to 4 | 20 K, Q 4 to 6 | 20 K, Q 6 to 8 | 20 K, Q 8 to 10 | 300 K, Q 2 to 10 |
| --- | --- | --- | --- | --- | --- | --- |
| 0.0 to 2.6 | 0.1 | 3.4 | 6.1 | 18.3 | 29.5 | 97.1 |
| 2.6 to 5.2 | 0.6 | 11.2 | 30.0 | 43.0 | 81.6 | 181.8 |
| 5.2 to 7.8 | 2.6 | 28.4 | 77.0 | 128.9 | 222.2 | 334.4 |
| 7.8 to 10.4 | 2.2 | 22.3 | 60.7 | 101.8 | 172.1 | 206.5 |
| 10.4 to 13.0 | 2.0 | 21.6 | 57.3 | 93.7 | 148.6 | 153.5 |
| 13.0 to 15.7 | 2.0 | 18.9 | 53.2 | 84.5 | 135.9 | 120.2 |
| 15.7 to 18.3 | 2.0 | 18.9 | 56.2 | 85.1 | 139.0 | 108.3 |
| 18.3 to 20.9 | 2.4 | 18.9 | 55.1 | 88.8 | 137.1 | 99.2 |
| 20.9 to 23.5 | 2.3 | 17.4 | 50.6 | 82.6 | 131.7 | 87.0 |
| 23.5 to 26.1 | 1.7 | 12.1 | 37.1 | 60.2 | 94.6 | 59.4 |
| 26.1 to 28.7 | 1.5 | 12.6 | 35.9 | 58.7 | 88.1 | 53.7 |
| 28.7 to 31.3 | 0.9 | 7.1 | 19.7 | 36.0 | 51.6 | 29.6 |
| 31.3 to 33.9 | 1.0 | 7.4 | 21.6 | 37.4 | 56.0 | 30.6 |
| 33.9 to 36.5 | 1.5 | 11.8 | 31.4 | 53.0 | 81.1 | 42.1 |
| 36.5 to 39.1 | 1.6 | 12.5 | 35.4 | 59.5 | 85.7 | 45.2 |
| 39.1 to 41.7 | 1.2 | 8.4 | 23.5 | 40.6 | 60.1 | 30.4 |
| 41.7 to 44.3 | 0.9 | 5.7 | 16.4 | 26.4 | 40.4 | 20.0 |
| 44.3 to 47.0 | 1.1 | 6.9 | 19.8 | 32.5 | 51.8 | 24.2 |
| 47.0 to 49.6 | 1.0 | 5.8 | 17.6 | 28.3 | 46.3 | 20.8 |
| 49.6 to 52.2 | 0.6 | 3.8 | 11.2 | 18.7 | 30.3 | 13.6 |
| 52.2 to 54.8 | 0.5 | 4.3 | 12.9 | 20.9 | 32.2 | 14.4 |
| 54.8 to 57.4 | 0.9 | 5.5 | 16.2 | 27.5 | 43.1 | 18.7 |
| 57.4 to 60.0 | 1.0 | 6.5 | 18.1 | 30.9 | 49.0 | 20.9 |
| 60.0 to 62.6 | 1.0 | 5.3 | 14.3 | 25.3 | 39.0 | 16.7 |
| 62.6 to 65.2 | 0.5 | 2.4 | 7.3 | 11.9 | 19.6 | 8.2 |
| 65.2 to 67.8 | 0.4 | 1.9 | 5.6 | 9.3 | 15.8 | 6.2 |
| 70.4 to 73.0 | 0.5 | 3.0 | 10.0 | 16.3 | 27.2 | 11.2 |
| 80.9 to 83.5 | 1.1 | 3.3 | 8.7 | 16.3 | 25.1 | 10.4 |
| 83.5 to 86.1 | 0.0 | 0.0 | 0.1 | 0.2 | 0.5 | 0.1 |
| 86.1 to 88.7 | 0.1 | 0.8 | 1.6 | 3.7 | 4.9 | 2.1 |
| 88.7 to 91.3 | 0.1 | 1.1 | 2.6 | 4.5 | 7.1 | 3.0 |
| 91.3 to 93.9 | 0.4 | 2.7 | 6.1 | 12.7 | 17.7 | 7.6 |
| 93.9 to 96.5 | 0.1 | 0.7 | 1.5 | 2.8 | 4.0 | 1.8 |
| 106.9 to 109.6 | 0.2 | 1.6 | 3.2 | 6.7 | 9.1 | 4.0 |
| 109.6 to 112.2 | 0.4 | 2.6 | 5.5 | 12.1 | 16.3 | 7.0 |
| 112.2 to 114.8 | 0.5 | 2.9 | 5.9 | 12.9 | 17.6 | 7.6 |
| 114.8 to 117.4 | 0.5 | 3.1 | 5.9 | 13.7 | 17.4 | 7.7 |
| 117.4 to 120.0 | 0.6 | 3.5 | 6.7 | 15.5 | 20.1 | 8.7 |
| 120.0 to 122.6 | 0.5 | 3.5 | 6.5 | 15.2 | 19.5 | 8.5 |
| 122.6 to 125.2 | 0.4 | 2.6 | 4.7 | 11.4 | 13.8 | 6.2 |
| 125.2 to 127.8 | 0.2 | 1.8 | 3.1 | 7.9 | 9.4 | 4.3 |
| 127.8 to 130.4 | 0.1 | 0.8 | 1.6 | 3.7 | 4.5 | 2.1 |
| 130.4 to 133.0 | 0.1 | 0.8 | 1.2 | 3.4 | 3.8 | 1.8 |
| 133.0 to 135.6 | 0.0 | 0.1 | 0.1 | 0.2 | 0.3 | 0.1 |

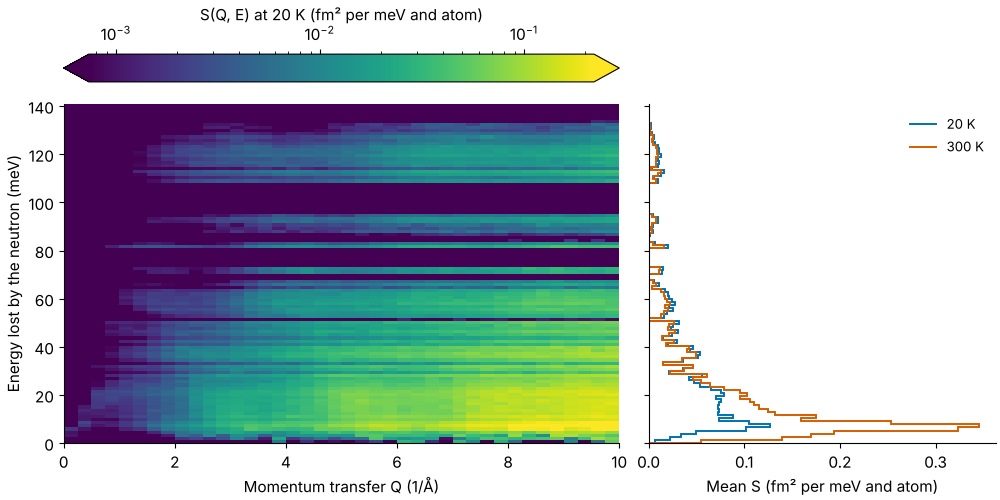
The coherent one-phonon scattering by a powder of F3 at 20 K (left, on a logarithmic scale), and its mean over Q from 2 to 10 1/Å at two temperatures (right). The speckle comes from sampling 100 vectors in each shell of Q.

These are the peaks of the mean spectrum at 20 K. A peak is a bin, 1.30 meV wide, that stands over three combined standard errors above the dip between it and any higher one. The search starts after the first bin that lies wholly above 0.1 THz, and at most the ten highest are listed.

| Energy (meV) | THz | S (fm² per meV and atom) | Standard error of S over ten batches of directions |
| --- | --- | --- | --- |
| 7.2 | 1.73 | 0.1264 | ±0.0017 |
| 11.1 | 2.68 | 0.0884 | ±0.0012 |
| 20.2 | 4.89 | 0.0791 | ±0.0016 |
| 28.0 | 6.78 | 0.0555 | ±0.0008 |
| 32.0 | 7.73 | 0.0460 | ±0.0007 |
| 37.2 | 8.99 | 0.0533 | ±0.0009 |
| 42.4 | 10.25 | 0.0293 | ±0.0005 |
| 46.3 | 11.20 | 0.0312 | ±0.0006 |
| 50.2 | 12.14 | 0.0314 | ±0.0007 |
| 58.0 | 14.03 | 0.0280 | ±0.0003 |

## Limits

As a test, six supercells were drawn from the harmonic phonons' own distribution of displacements, with zero-point motion. This is the rms force that the harmonic constants miss in them, as a share of the whole, at the first of 100, 300 and 600 K where it passes 40%. The test's supercell is smaller than the phonons', and has harmonic constants of its own. A large share need not shift an element's mean frequency much.

| T (K) | All atoms of F3 | O | Si | Sr | Cd | Pb |
| --- | --- | --- | --- | --- | --- | --- |
| 600 | 26% | 28% | 21% | 34% | 47% | 39% |

The bars cover the sampling alone. Incoherent scattering, absorption, scattering by several phonons and the modes' widths are left out, as is which Q and E an instrument can reach. For Cd in F3 47% of the rms force isn't harmonic at 600 K, so that element's motion is rough from there. No separate long-range electric term is added to the phonons, so the splitting of longitudinal from transverse optical modes is missing at Γ and rough near it. Neutrons are strongly absorbed by natural Cd, and that absorption is left out. The scattering length of Cd is complex and depends on energy, and one real number is used for it.
